# The electronic properties of each polymorph of K3Np5Br28

The nominal charges in K3Np5Br28 are K +1, Np +5 and Br -1. A search with the open learned potential PET-OMat (pet-omat-s v1.0.0), an open potential that learned PBE found its low states, of which a few were chosen to stand for the rest. The states were relaxed in DFT (VASP 6.6.1, r²SCAN+rVV10, PAW, a cutoff of 600 eV, no spin-orbit coupling and no U), keeping their symmetry. They were picked by the potential's energies, as the lowest states of the close polymorphs and of some unlike ones, so some low states are left out. The relaxations used a coarser k-mesh than the final energies and bands. Spins started parallel, so other magnetic orders weren't tried here. A structure is given by its space group, its conventional cell in Å and degrees, and one atom of each site, with its Wyckoff position and fractional coordinates. Wave vectors and meshes refer to the primitive cell that was calculated, which isn't always the one printed. An atom's neighbours are those within 1.2 times the distance of its nearest, with each distance scaled by the two atoms' covalent radii, and any within the sum of those radii.

The states, with their space group (at a looser tolerance than in the listed structures), their energy in meV per atom above the lowest in DFT and in the learned potential, their volume in Å³/atom, and their r²SCAN+rVV10 gap in eV:
S101 (an ordered state), P1: 0.0, +3.3, 35.73, 0.17, not fully relaxed, spin-polarised
S39 (an ordered state), P1: +5.9, +2.6, 36.71, 0.26, not fully relaxed, spin-polarised
S9 (an ordered state), P1: +13.6, +1.1, 38.30, metal, not fully relaxed, spin-polarised
S15 (an ordered state), P1: +15.0, +1.6, 38.99, metal, not fully relaxed, spin-polarised
S10 (an ordered state), P1: +17.1, +1.1, 39.72, metal, not fully relaxed, spin-polarised
S7 (an ordered state), P1: +22.8, +0.7, 41.82, metal, not fully relaxed, spin-polarised
S6 (an ordered state), P1: +23.3, +0.7, 42.71, metal, not fully relaxed, spin-polarised
S2 (an ordered state), P1: +23.4, +0.1, 42.59, metal, not fully relaxed, spin-polarised
S1 (an ordered state of polymorph S2), P1: +24.2, 0.0, 42.61, 0.11, not fully relaxed, spin-polarised
S8 (an ordered state), P1: +24.4, +1.0, 40.74, 0.40, spin-polarised
S3 (an ordered state), P1: +24.5, +0.2, 41.29, metal, not fully relaxed, spin-polarised
S5 (an ordered state), P1: +27.0, +0.7, 43.14, metal, not fully relaxed, spin-polarised
S73 (an ordered state), P1: +49.9, +3.0, 54.62, 0.33, not fully relaxed, spin-polarised
DFT failed for 1 more state: 1 ran out of time.

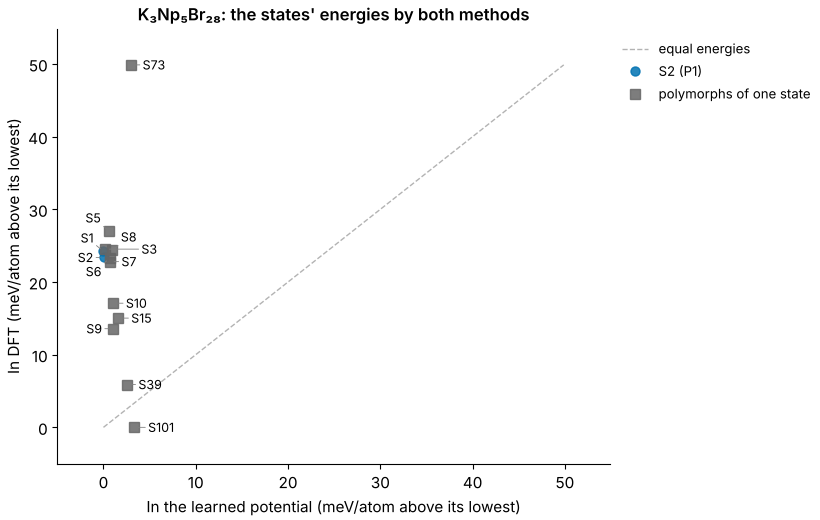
The static energies of the 13 states calculated in r²SCAN+rVV10 against the learned potential's, by polymorph. DFT puts S101 lowest, and the potential's lowest of these, S1, 24.2 meV/atom above it. After a common shift the two differ by 11.7 meV/atom, as a root mean square.

## Each polymorph's properties

The polymorphs' properties are for static structures, with no thermal expansion and no shift of the gap by vibrations.

Polymorph S101, which is taken as one ordered structure:
volume: 35.73 Å³/atom
r²SCAN+rVV10 gap: 0.171 eV
r²SCAN+rVV10 direct gap: 0.188 eV
net moment: 0.278 μB/atom
mean inverse hole mass: 0.17 per electron mass
mean inverse electron mass: -0.05 per electron mass (negative, so the band's curvature isn't resolved)

Polymorph S39, which is taken as one ordered structure:
volume: 36.71 Å³/atom
r²SCAN+rVV10 gap: 0.264 eV
r²SCAN+rVV10 direct gap: 0.267 eV
net moment: 0.278 μB/atom
mean inverse hole mass: 0.15 per electron mass
mean inverse electron mass: 0.09 per electron mass

Polymorph S15, which is taken as one ordered structure:
volume: 38.99 Å³/atom
share that is metallic: 1.00
r²SCAN+rVV10 gap: 0.000 eV
net moment: 0.278 μB/atom
density of states at the Fermi level: 0.285 per eV and atom

Polymorph S10, which is taken as one ordered structure:
volume: 39.72 Å³/atom
share that is metallic: 1.00
r²SCAN+rVV10 gap: 0.000 eV
net moment: 0.278 μB/atom
density of states at the Fermi level: 0.284 per eV and atom

Polymorph S7, which is taken as one ordered structure:
volume: 41.82 Å³/atom
share that is metallic: 1.00
r²SCAN+rVV10 gap: 0.000 eV
net moment: 0.278 μB/atom
density of states at the Fermi level: 0.358 per eV and atom

Polymorph S6, which is taken as one ordered structure:
volume: 42.71 Å³/atom
share that is metallic: 1.00
r²SCAN+rVV10 gap: 0.000 eV
net moment: 0.278 μB/atom
density of states at the Fermi level: 0.352 per eV and atom

Polymorph S2, which is taken as one ordered structure:
volume: 42.59 Å³/atom
share that is metallic: 1.00
r²SCAN+rVV10 gap: 0.000 eV
net moment: 0.278 μB/atom
density of states at the Fermi level: 0.356 per eV and atom

Polymorph S8, which is taken as one ordered structure:
volume: 40.74 Å³/atom
r²SCAN+rVV10 gap: 0.397 eV
r²SCAN+rVV10 direct gap: 0.402 eV
net moment: 0.278 μB/atom
mean inverse hole mass: 0.05 per electron mass
mean inverse electron mass: 0.02 per electron mass

Polymorph S3, which is taken as one ordered structure:
volume: 41.29 Å³/atom
share that is metallic: 1.00
r²SCAN+rVV10 gap: 0.000 eV
net moment: 0.278 μB/atom
density of states at the Fermi level: 0.413 per eV and atom

Polymorph S5, which is taken as one ordered structure:
volume: 43.14 Å³/atom
share that is metallic: 1.00
r²SCAN+rVV10 gap: 0.000 eV
net moment: 0.278 μB/atom
density of states at the Fermi level: 0.306 per eV and atom

Polymorph S73, which is taken as one ordered structure:
volume: 54.62 Å³/atom
r²SCAN+rVV10 gap: 0.325 eV
r²SCAN+rVV10 direct gap: 0.325 eV
net moment: 0.278 μB/atom
mean inverse hole mass: -0.03 per electron mass (negative, so the band's curvature isn't resolved)
mean inverse electron mass: -0.04 per electron mass (negative, so the band's curvature isn't resolved)

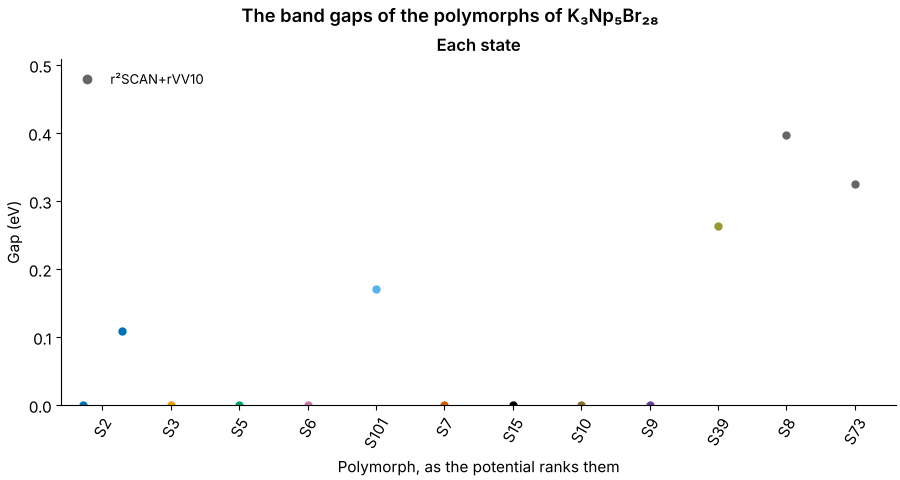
The gaps of each polymorph's states that have DFT (a metal counts as 0); in r²SCAN+rVV10 S2 has 0.00 to 0.11 eV.

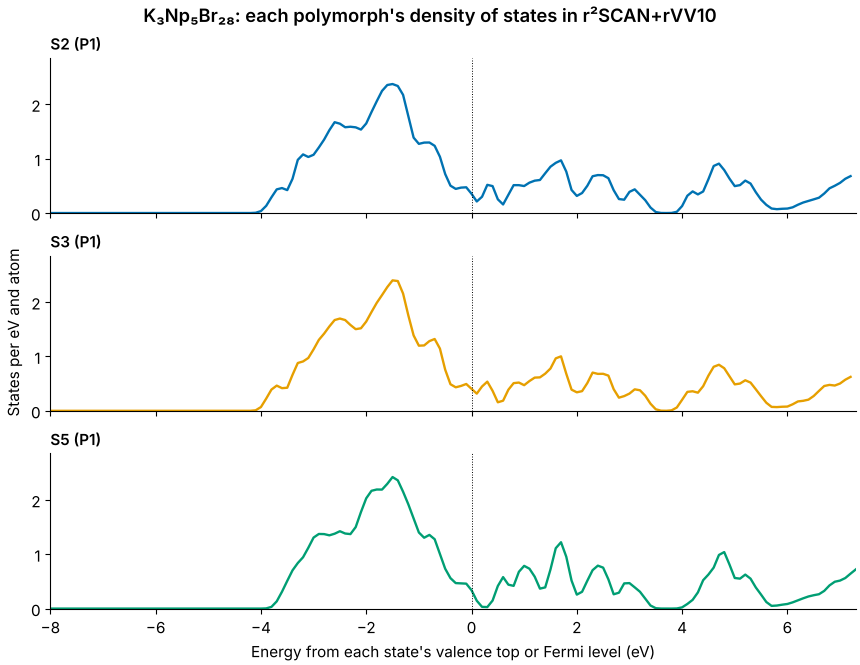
The density of states of S2, S3 and S5, the lowest 3 polymorphs in the potential at 300 K that have DFT. Each state's valence top or Fermi level is put at 0, and each is smeared by 0.1 eV.
